# The statistical mechanics of NaInAgHgO2

The nominal charges in NaInAgHgO2 are Na +1, In +1, Ag +1, Hg +1 and O -2. This works out the orderings within each of its polymorphs, which polymorph is lowest at each temperature, and whether it would split into other compounds. These energies come from a learned interatomic potential, not from DFT, and are for static structures at zero pressure. Heights are in meV per atom above the lowest state that the search found. A structure is given by its space group, its conventional cell in Å and degrees, and one atom of each site, with its Wyckoff position and fractional coordinates. Wave vectors and meshes refer to the primitive cell that was calculated, which isn't always the one printed. An atom's neighbours are those within 1.2 times the distance of its nearest, with each distance scaled by the two atoms' covalent radii, and any within the sum of those radii.

## Exchanges

The energy in eV to exchange two atoms and relax, from the cheapest to the dearest exchange tried:
In S2, in a cell of 36 atoms: Na with Ag, 0.42 to 3.10; Na with In, 1.92 to 3.71; Na with Hg, 0.38 to 3.77; Ag with In, 3.30 to 5.06; Ag with Hg, 0.03 to 0.33; In with Hg, 3.07 to 4.48.
In S117, in a cell of 48 atoms: Na with Ag, 0.60 to 2.91; Na with In, 1.64 to 3.28; Na with Hg, 0.82 to 4.12; Ag with In, 3.63 to 4.93; Ag with Hg, 0.02 to 0.38; In with Hg, 3.62 to 4.56.
In S152, in a cell of 48 atoms: Na with Ag, 1.06 to 2.80; Na with In, 1.18 to 3.80; Na with Hg, 0.58 to 4.19; Ag with In, 3.64 to 4.74; Ag with Hg, -0.02 to 0.34; In with Hg, 2.91 to 4.25.
In S153, in a cell of 36 atoms: Na with Ag, 0.58 to 2.73; Na with In, 1.10 to 3.74; Na with Hg, 0.71 to 4.15; Ag with In, 3.87 to 4.89; Ag with Hg, 0.00 to 0.34; In with Hg, 3.12 to 4.37.
In S166, in a cell of 48 atoms: Na with Ag, 0.60 to 2.95; Na with In, 2.25 to 3.28; Na with Hg, 0.84 to 4.21; Ag with In, 3.63 to 4.91; Ag with Hg, 0.05 to 0.38; In with Hg, 3.05 to 4.52.
In S169, in a cell of 48 atoms: Na with Ag, 0.70 to 3.00; Na with In, 2.56 to 6.52; Na with Hg, 1.01 to 4.09; Ag with In, 3.06 to 5.30; Ag with Hg, 0.05 to 0.38; In with Hg, 2.74 to 4.91.
In S174, in a cell of 48 atoms: Na with Ag, 0.58 to 2.95; Na with In, 0.53 to 3.36; Na with Hg, 1.09 to 4.21; Ag with In, 3.62 to 4.92; Ag with Hg, 0.05 to 0.37; In with Hg, 3.62 to 4.60.
In S175, in a cell of 48 atoms: Na with Ag, 1.21 to 2.99; Na with In, 0.90 to 3.33; Na with Hg, 0.80 to 4.17; Ag with In, 4.00 to 4.92; Ag with Hg, 0.01 to 0.41; In with Hg, 3.04 to 4.56.
In S179, in a cell of 48 atoms: Na with Ag, 0.60 to 2.85; Na with In, 0.86 to 3.41; Na with Hg, 0.78 to 4.17; Ag with In, 3.59 to 4.98; Ag with Hg, 0.05 to 0.41; In with Hg, 3.62 to 4.62.
In S196, in a cell of 48 atoms: Na with Ag, 1.13 to 2.88; Na with In, 0.77 to 4.27; Na with Hg, 0.70 to 4.14; Ag with In, 3.56 to 4.87; Ag with Hg, 0.01 to 0.26; In with Hg, 3.51 to 4.39.
In S210, in a cell of 48 atoms: Na with Ag, 0.59 to 2.96; Na with In, 0.90 to 3.38; Na with Hg, 0.81 to 4.14; Ag with In, 3.59 to 4.90; Ag with Hg, 0.06 to 0.36; In with Hg, 3.01 to 4.52.
In S215, in a cell of 36 atoms: Na with Ag, 0.18 to 2.87; Na with In, 1.70 to 3.52; Na with Hg, 0.32 to 3.74; Ag with In, 3.38 to 5.46; Ag with Hg, 0.11 to 0.45; In with Hg, 3.21 to 4.72.
In S3131, in a cell of 54 atoms: Na with Ag, -0.58 to 1.17; Na with In, -2.88 to -0.08; Na with Hg, -1.11 to 0.62; Ag with In, -2.41 to 2.25; Ag with Hg, -0.57 to 0.66; In with Hg, -1.08 to 1.36.

## Framework F1

Framework F1 was taken from state S2. In its cell of 36 atoms, Na, Ag, In and Hg share sites, which gives 2308743493056 arrangements. With the shared sites taken as alike it has space group Cm, and 2 symmetry operations map the cell on itself. 2805 distinct ones were relaxed. A lattice cluster expansion proposed most of them, by importance sampling, but every energy is the potential's own. In 1297 the atoms left the framework as they relaxed. Most random orderings don't keep this framework.

At 300 K, kT = 0.02585 eV. For F1, the 10 largest terms g exp(−ΔE/kT), with ΔE in eV for the cell of 36 atoms above its lowest ordering, and g the number of arrangements that an ordering stands for:
1 × exp(−0.0000/0.02585) = 1
1 × exp(−0.0006/0.02585) = 0.978
0.7094 × exp(−0.0060/0.02585) = 0.5614
1 × exp(−0.0230/0.02585) = 0.4102
1 × exp(−0.0301/0.02585) = 0.3117
1 × exp(−0.0345/0.02585) = 0.2638
1 × exp(−0.0346/0.02585) = 0.2627
1 × exp(−0.0400/0.02585) = 0.2132
1 × exp(−0.0412/0.02585) = 0.2033
1 × exp(−0.0469/0.02585) = 0.1627
The other 2795 orderings add 1.956.
Z = 6.323, so F = −kT ln Z = -0.0477 eV for the cell, or -1.32 meV/atom. The mean ΔE is 0.0390 eV, so S = ln Z + ⟨ΔE⟩/kT = 1.844 + 1.508 = 3.352 k for the cell, against ln 2308743493056 = 28.468 k for a random arrangement.

At 900 K, kT = 0.07756 eV. For F1, the 10 largest terms g exp(−ΔE/kT), with ΔE in eV for the cell of 36 atoms above its lowest ordering, and g the number of arrangements that an ordering stands for:
13.36 × exp(−0.1892/0.07756) = 1.165
1 × exp(−0.0000/0.07756) = 1
1 × exp(−0.0006/0.07756) = 0.9926
12.33 × exp(−0.1977/0.07756) = 0.9631
2.665 × exp(−0.0819/0.07756) = 0.9267
1 × exp(−0.0230/0.07756) = 0.743
4.639 × exp(−0.1447/0.07756) = 0.7179
8.382 × exp(−0.1907/0.07756) = 0.7167
11.86 × exp(−0.2218/0.07756) = 0.6798
1 × exp(−0.0301/0.07756) = 0.6781
The other 2795 orderings add 63.08.
Z = 71.67, so F = −kT ln Z = -0.3313 eV for the cell, or -9.20 meV/atom. The mean ΔE is 0.2074 eV, so S = ln Z + ⟨ΔE⟩/kT = 4.272 + 2.674 = 6.946 k for the cell, against ln 2308743493056 = 28.468 k for a random arrangement.

For F1 against temperature: the mean energy and the free energy of the arrangements (meV/atom above the lowest state, without vibrations), their entropy and heat capacity (k per atom), the lowest ordering's share, and the Warren–Cowley parameters of nearest shared sites (Na-Ag, Na-In, Na-Hg, Ag-In, Ag-Hg, In-Hg), which are negative where unlike neighbours are commoner than by chance. Where the atoms' sizes differ much, that shell can miss the longer bonds, and since the parameters are normalised by the overall composition they can then pass their usual bounds. An ordering's symmetry copies count as arrangements here. A random arrangement's entropy is 0.791 k per atom.
100 K: E +0.1, F -0.2, S 0.035, C 0.025, lowest 41%, α 0.84 0.68 0.84 1.00 -3.58 1.00; 14% rests on samples worth 1 independent ones
200 K: E +0.5, F -0.6, S 0.065, C 0.060, lowest 26%, α 0.82 0.68 0.84 1.00 -3.56 1.00; 18% rests on samples worth 2 independent ones
300 K: E +1.1, F -1.3, S 0.093, C 0.080, lowest 16%, α 0.81 0.69 0.81 0.99 -3.52 1.00; 1.6% has left the framework; 24% rests on samples worth 6 independent ones
450 K: E +2.3, F -2.7, S 0.129, C 0.096, lowest 7.6%, α 0.79 0.70 0.73 0.99 -3.39 0.99; 3.3% has left the framework; 37% rests on samples worth 29 independent ones
600 K: E +3.5, F -4.6, S 0.157, C 0.095, lowest 4.0%, α 0.77 0.71 0.64 0.98 -3.26 0.99; 4.0% has left the framework; 49% rests on samples worth 68 independent ones
750 K: E +4.7, F -6.8, S 0.178, C 0.088, lowest 2.3%, α 0.76 0.72 0.58 0.98 -3.15 0.99; 4.1% has left the framework; 58% rests on samples worth 112 independent ones
900 K: E +5.8, F -9.2, S 0.193, C 0.079, lowest 1.4%, α 0.74 0.72 0.53 0.97 -3.06 0.98; 3.9% has left the framework; 65% rests on samples worth 151 independent ones
1050 K: E +6.8, F -11.7, S 0.204, C 0.070, lowest 0.9%, α 0.72 0.73 0.50 0.97 -2.99 0.98; 3.7% has left the framework; 70% rests on samples worth 182 independent ones
1200 K: E +7.6, F -14.4, S 0.213, C 0.062, lowest 0.6%, α 0.71 0.74 0.48 0.96 -2.94 0.98; 3.5% has left the framework; 73% rests on samples worth 201 independent ones
1500 K: E +9.0, F -20.1, S 0.225, C 0.049, lowest 0.4%, α 0.69 0.75 0.46 0.96 -2.87 0.97; 3.2% has left the framework; 78% rests on samples worth 207 independent ones
1800 K: E +10.2, F -26.1, S 0.234, C 0.044, lowest 0.2%, α 0.66 0.76 0.45 0.96 -2.82 0.97; 2.9% has left the framework; 81% rests on samples worth 198 independent ones

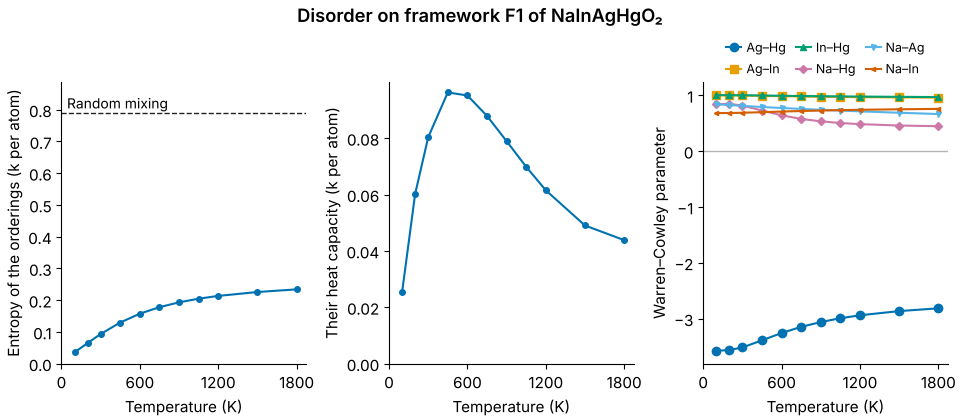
The orderings of framework F1 in equilibrium, without vibrations. Their entropy is 0.093 k per atom at 300 K and 0.193 at 900 K, against 0.791 for random mixing. A negative Warren–Cowley parameter means that unlike neighbours are commoner than by chance.

The lowest ordering of F1:
P1; a 3.199, b 8.519, c 20.808, α 83.3, β 85.6, γ 79.2
Na 0.292 0.426 0.993
Na 0.602 0.062 0.736
Na 0.958 0.098 0.992
Na 0.282 0.700 0.736
Na 0.625 0.761 0.993
Na 0.988 0.784 0.248
In 0.785 0.571 0.862
In 0.799 0.283 0.127
In 0.450 0.243 0.858
In 0.467 0.950 0.122
In 0.117 0.906 0.862
In 0.133 0.615 0.125
Ag 0.231 0.042 0.496
Ag 0.801 0.122 0.276
Ag 0.887 0.758 0.470
Ag 0.158 0.398 0.289
Ag 0.686 0.234 0.396
Ag 0.425 0.583 0.570
Hg 0.346 0.939 0.371
Hg 0.958 0.409 0.674
Hg 0.057 0.403 0.484
Hg 0.523 0.589 0.367
Hg 0.774 0.848 0.605
Hg 0.607 0.196 0.591
O 0.876 0.334 0.917
O 0.709 0.518 0.069
O 0.893 0.040 0.179
O 0.357 0.481 0.808
O 0.541 0.005 0.917
O 0.374 0.188 0.069
O 0.555 0.718 0.178
O 0.030 0.138 0.804
O 0.207 0.672 0.918
O 0.044 0.853 0.066
O 0.223 0.380 0.181
O 0.695 0.811 0.803
Na has 3 or 6 O at 2.23–2.45 Å; In has 6 O at 2.15–2.24 Å; Ag has 0 or 1 O at 2.20–2.27 Å; Ag–Ag contacts of 2.74 Å.
Volume 15.34 Å³/atom. Energy 0.0 meV/atom.

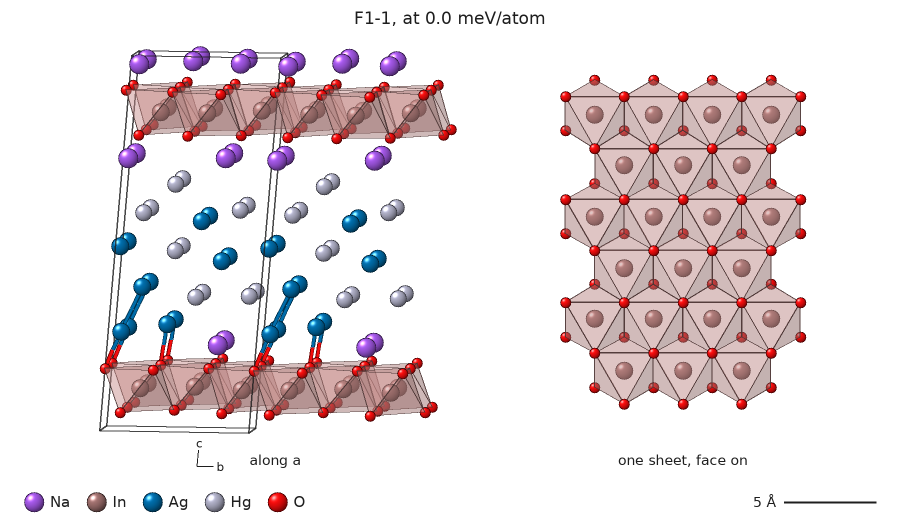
F1-1, at 0.0 meV/atom, seen along a (left) and as one sheet, face on (right), with its conventional cell outlined. Polyhedra are drawn round In, and the bonds of Na are left out.

The special quasirandom structure of F1, relaxed:
P1; a 3.270, b 8.650, c 20.797, α 83.1, β 90.0, γ 79.1
Na 0.199 0.719 0.497
Na 0.890 0.330 0.881
Na 0.053 0.002 0.014
Na 0.013 0.088 0.633
Na 0.118 0.876 0.756
Na 0.196 0.716 0.137
In 0.390 0.327 0.018
In 0.686 0.740 0.274
In 0.871 0.365 0.153
In 0.870 0.377 0.520
In 0.551 0.009 0.883
In 0.948 0.217 0.398
Ag 0.326 0.462 0.625
Ag 0.539 0.029 0.140
Ag 0.776 0.562 0.395
Ag 0.608 0.903 0.383
Ag 0.456 0.199 0.738
Ag 0.226 0.659 0.872
Hg 0.819 0.475 0.735
Hg 0.018 0.077 0.282
Hg 0.350 0.409 0.297
Hg 0.543 0.028 0.507
Hg 0.718 0.672 0.014
Hg 0.675 0.762 0.625
O 0.948 0.211 0.077
O 0.819 0.471 0.970
O 0.010 0.091 0.817
O 0.436 0.234 0.213
O 0.632 0.845 0.071
O 0.467 0.175 0.946
O 0.578 0.955 0.688
O 0.127 0.857 0.226
O 0.317 0.475 0.100
O 0.126 0.859 0.921
O 0.311 0.489 0.808
O 0.785 0.537 0.225
Na has 0 to 6 O at 2.21–2.55 Å; In has 0 to 6 O at 2.04–2.27 Å; Ag has 0 to 4 O at 2.07–2.51 Å; Hg has 0 to 3 O at 1.99–2.47 Å.
Volume 15.92 Å³/atom. Energy +352.2 meV/atom.

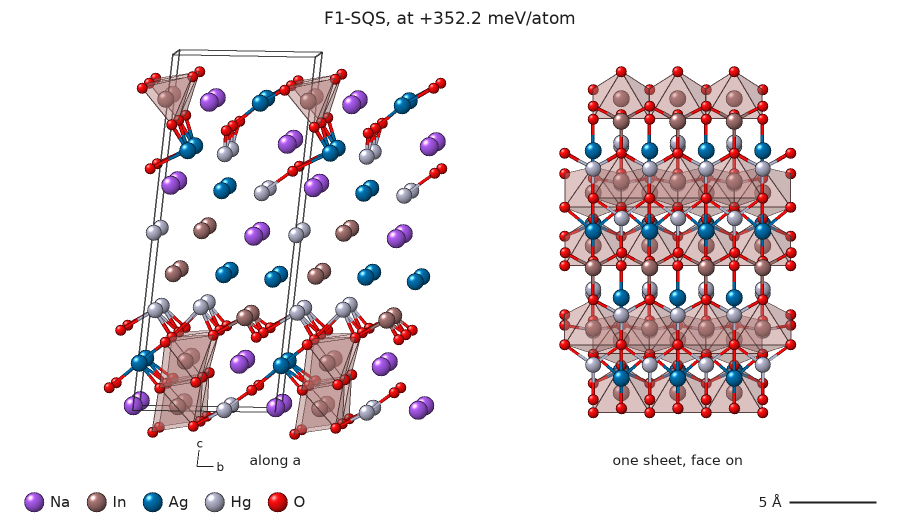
F1-SQS, at +352.2 meV/atom, seen along a (left) and as one sheet, face on (right), with its conventional cell outlined. Polyhedra are drawn round In where four to nine neighbours enclose it, and the bonds of Na are left out.

## Competing phases

432 phases of these elements were relaxed in the same potential. They are known or predicted structures, some with an element swapped. The lowest mixture of them with the composition NaInAgHgO2, by shares of the atoms, with formation energies in eV per atom:
0.6667 of NaInO2 (R-3m), -1.9118
0.1600 of Ag5Hg3 (Cmmm), -0.0483
0.1733 of Ag5Hg8 (I-43m), -0.0369
The mixture's formation energy is -1.2887 and that of the lowest state of NaInAgHgO2 is -1.1696 eV per atom, so the crystal lies 119.1 meV/atom above the mixture at 0 K, without zero-point energy. At 0 K in this potential, NaInAgHgO2 is unstable against decomposition into NaInO2, Ag5Hg3 and Ag5Hg8. A competing phase that the list lacks would raise that height.

Other phases, with the space group that each started in, its formation energy in eV per atom and its height in meV per atom above that mixture's plane, which isn't unique, as the mixture has fewer phases than elements:
In2O3 (Ia-3) -1.883, 0
HgO (P21/m) -0.429, 0
Ag2Hg5 (P4/mbm) -0.031, +2
Ag7Hg3 (C2/m) -0.050, +2
HgO (P3221) -0.427, +2
HgO (P3121) -0.427, +2
Ag8Hg3 (C2/m) -0.050, +4
Ag2Hg (Cmcm) -0.046, +4
Ag3Hg (Pm-3m) -0.049, +5
Ag3Hg (I4/mmm) -0.049, +6
In2HgO4 (Fd-3m) -1.460, +8
Ag3Hg (P63/mmc) -0.046, +8
Hg (P-1) -0.010, +8
Ag5Hg2 (C2/c) -0.041, +11
AgHg12 (Im-3) -0.008, +14
Ag4Hg (I4/m) -0.040, +17
In2O3 (R-3c) -1.865, +17
Hg (I4/mmm) 0.004, +23
Hg (P6/mmm) 0.006, +24
Ag5Hg (Cmmm) -0.033, +25
Ag13Hg3 (Amm2) -0.031, +26
In2O3 (Pbca) -1.855, +28
Hg (R-3m) 0.011, +29
AgHg3 (Immm) -0.001, +29
AgHg2 (I4/mcm) -0.005, +30
AgHg4 (C2/m) 0.002, +30
AgHg6 (Cmcm) 0.006, +31
AgHg8 (I4/mmm) 0.011, +34
Ag7Hg (Fm-3m) -0.024, +36
Ag13Hg2 (P-1) -0.023, +37
Ag8Hg (I4/mmm) -0.022, +39
Ag2Hg (P-3m1) -0.008, +43
Ag6Hg5 (P63/mcm) 0.006, +50
InAgO2 (P63/mmc) -1.233, +65
InAgO2 (R-3m) -1.233, +65
Ag (Fm-3m) 0.000, +66
NaInO2 (I41/amd) -1.845, +67
Ag (P63/mmc) 0.001, +68
Ag (P63/mmc) 0.004, +71
Na2HgO2 (I4/mmm) -1.222, +126
NaHg15 (P-6m2) -0.049, +126
NaHg12 (Im-3) -0.067, +144
Ag2HgO2 (P43212) -0.217, +149
NaHg11 (Cmmm) -0.077, +150
NaHg11 (Pm-3m) -0.072, +155
Na2HgO2 (P21/c) -1.183, +165
NaHg8 (I4/mmm) -0.104, +193
Ag3O (P-31m) -0.056, +204
Na2Hg17 (R-3m) -0.074, +208
In2Ag5O6 (P-31m) -0.735, +208
Na2Hg13 (C2/m) -0.124, +228
InHg15 (P4/mmm) -0.003, +230
NaHg7 (Fm-3m) -0.100, +231
InHg15 (P-6m2) 0.001, +234
NaAg3O2 (Ibam) -0.496, +237
NaHg6 (Pnma) -0.120, +256
AgHgO2 (P21/c) -0.177, +264
AgHgO2 (P-1) -0.177, +264
Ag2O (Pn-3m) -0.055, +269
Ag2O (Cmce) -0.055, +269
NaAgO (I-4m2) -0.866, +276
NaAgO (I4/mmm) -0.866, +276
Na2Hg11 (Pm-3) -0.127, +276
NaHg5 (C2/m) -0.158, +277
Na2Hg13 (R-3m) -0.069, +283
Ag2O (Ibam) -0.036, +288
Na3InO3 (P-1) -1.634, +299
InHg11 (P6/mmm) -0.002, +303
NaInHg14 (Cmmm) -0.063, +326
Na3Hg13 (Amm2) -0.161, +327
Na7Hg31 (P-6m2) -0.148, +332
NaAg12 (I4/mmm) 0.077, +332
NaAg2O2 (Pnma) -0.533, +333
Na5InO4 (Pbca) -1.605, +336
Na5InO4 (Pmmn) -1.601, +340
Na4HgO3 (C2/c) -1.236, +341
NaHg4 (C2/m) -0.172, +346
NaAgO2 (P21/c) -0.714, +352
NaAgO2 (C2/m) -0.703, +364
NaAg8 (I4/mmm) 0.035, +374
Na3AgO3 (P42/mnm) -1.073, +376
Ag2O (P-3m1) 0.062, +386
InHg8 (I4/mmm) -0.008, +392
Na26In4O19 (Cc) -1.551, +393
Na3Hg11 (Immm) -0.161, +394
Na3AgO2 (Ibam) -1.156, +395
Na5Hg19 (I4/m) -0.144, +396
In2Hg17 (R-3m) 0.018, +397
Na2Ag17 (R-3m) 0.076, +400
NaAg3O4 (Pm-3n) -0.354, +405
NaAg7 (Fm-3m) 0.033, +406
NaAgO2 (P21/c) -0.657, +410
InAg8 (I4/mmm) -0.031, +411
Na2Hg7 (P-3m1) -0.163, +412
NaAgO2 (Cmcm) -0.650, +417
Ag4O3 (I41/amd) 0.021, +419
Na8Ag5O10 (Cm) -0.834, +422
Na3Ag2O4 (C2/m) -0.806, +422
NaO (P-62m) -1.256, +424
InAg6Hg (P-6m2) -0.059, +424
NaHg3 (P63/mmc) -0.217, +427
NaO (Immm) -1.248, +432
NaHg3 (Fm-3m) -0.211, +433
Na3AgO2 (P42/mnm) -1.117, +434
InHg7 (Fm-3m) -0.013, +434
NaO (Cmce) -1.245, +435
NaO (P63/mmc) -1.242, +438
Ag4O3 (P4/mmm) 0.040, +438
NaHg3 (Pm-3m) -0.205, +439
Na14Hg2O9 (P-3) -1.275, +440
InAg7 (Fm-3m) -0.039, +450
AgO (P21/c) 0.000, +453
AgO (I41/a) 0.003, +456
In2Ag13 (P-1) -0.033, +484
Na3Hg8 (R-3m) -0.216, +484
AgO (C2/c) 0.040, +493
AgO (Cccm) 0.040, +493
In2Hg13 (R-3m) 0.021, +497
Na2Hg5 (C2/m) -0.221, +512
InHg6 (P4/mmm) 0.010, +518
NaAg5 (P6/mmm) 0.064, +540
Na3Hg7 (C2/m) -0.217, +552
InAg6 (R-3) 0.012, +561
Na2O (Fm-3m) -1.399, +561
NaO2 (Pnnm) -0.833, +567
NaAg6O8 (Fm-3m) -0.076, +567
In2Ag9Hg (P4/mmm) -0.058, +568
InHg5 (Cmmm) -0.020, +570
NaO2 (Pa-3) -0.829, +571
InAg5 (C2/m) -0.052, +578
NaHg2 (P6/mmm) -0.271, +581
Na2O3 (I-43d) -0.929, +583
NaO2 (P21/c) -0.815, +585
NaO2 (Pbca) -0.808, +592
Na6InO4 (P42/nmc) -1.397, +597
InO (I4/mmm) -1.543, +600
Ag3O4 (P21/c) 0.097, +605
Na21In5O15 (Cm) -1.396, +622
In2Ag8Hg (C2/m) -0.053, +624
Na2O (P42/mnm) -1.335, +626
Na2O (Pnnm) -1.335, +626
In3Ag12Hg (P4/mmm) -0.060, +638
NaInHg6 (Cmmm) -0.119, +641
In2AgHg8 (P4/mmm) 0.003, +649
Na2Ag7 (R-3m) 0.041, +653
In3Ag13 (Amm2) -0.042, +659
Na24In5O15 (I-43m) -1.392, +661
Ag2O3 (Fdd2) 0.132, +663
Na4Hg7 (Cmmm) -0.262, +666
In4Ag15Hg (P4/mmm) -0.060, +680
InAg4 (I4/m) -0.059, +683
NaO3 (Imm2) -0.576, +684
NaIn2Hg9 (P4/mmm) -0.091, +707
Na3Hg5 (P-62m) -0.224, +732
NaAg3 (I4/mmm) 0.063, +743
Na3InO2 (Pnma) -1.364, +750
Na2O9 (P21/c) -0.393, +752
NaO4 (P4/mbm) -0.424, +752
In2Hg7 (P-31m) -0.028, +752
In2Ag6Hg (P42/mnm) -0.055, +757
Na2Hg3 (Cmcm) -0.258, +761
NaInAg6 (P-6m2) -0.022, +773
NaIn2Hg8 (C2/m) -0.094, +775
In3Ag10 (P63/m) -0.068, +779
Na2Ag3Hg (C2/m) -0.081, +795
Na3HgO (C2/m) -0.856, +828
InAg3 (Pmmn) -0.073, +839
O2 (C2/m) 0.000, +840
NaO8 (Cm) -0.184, +842
O2 (P41212) 0.003, +842
InHg3 (Pm-3m) -0.028, +848
InAg3 (Pm-3m) -0.063, +848
Na3Hg4 (Immm) -0.239, +851
NaO8 (C2/m) -0.173, +853
NaO8 (C2) -0.173, +853
InHg3 (P63/mmc) -0.022, +854
Na5Hg7 (C2/m) -0.201, +860
InHg3 (C222) -0.009, +867
NaAg2 (Fd-3m) -0.009, +875
NaAg2 (P63/mmc) 0.000, +885
Na4Hg5 (C2/m) -0.243, +887
InAg3 (R3) -0.004, +907
In3Ag8 (C2/m) -0.066, +922
In3Hg8 (C2/m) -0.027, +927
Na5Hg6 (Immm) -0.226, +930
Na3InAg8 (R3m) -0.005, +957
In2Hg5 (C2/m) -0.032, +966
In5Ag13 (P1) -0.028, +978
In2Ag5 (C2/c) -0.035, +997
NaInO (Cmcm) -1.267, +1002
NaHg (Cmcm) -0.256, +1013
NaHg (P-1) -0.253, +1016
In3Ag7 (P-1) -0.059, +1021
NaHg (Pm-3m) -0.247, +1022
In3Hg7 (C2/m) -0.022, +1026
In4Ag9 (P-43m) -0.064, +1043
NaIn2Ag6 (P42/mnm) -0.039, +1052
Na6AgHg5 (C2/m) -0.193, +1081
Na6Hg3O (P21/c) -0.499, +1102
Na5InHg6 (Immm) -0.237, +1110
Na2Ag3 (Immm) 0.077, +1125
InAg2 (Cmcm) -0.064, +1129
InHg2 (Pnma) -0.029, +1133
Na4InHg5 (P4/mmm) -0.223, +1139
InAg2 (P-62m) -0.042, +1151
Na2InHg3 (Imm2) -0.253, +1171
Na6Hg5 (Cmmm) -0.211, +1172
In9Ag17 (Cm) -0.059, +1177
Na5Hg4 (C2/m) -0.204, +1204
NaInAg3 (R-3m) -0.028, +1206
Na6Ag7 (R-3m) 0.015, +1214
Na7Hg3O (Cm) -0.465, +1220
Na3In2Ag7 (R-3m) -0.020, +1224
Na4Hg3 (I4/mmm) -0.210, +1238
Na6Hg2O (I4/mmm) -0.530, +1248
In3Hg5 (Cmmm) -0.029, +1275
NaInHg2 (Fm-3m) -0.220, +1282
In3Ag5 (P-1) -0.048, +1286
Na7Hg5 (C2/m) -0.185, +1293
Na3Hg2 (P42/mnm) -0.221, +1299
Na12Hg6O (R-3) -0.343, +1299
In5Hg8 (C2/m) -0.011, +1326
NaAg (P63/mmc) 0.036, +1329
NaIn2Ag4 (P1) -0.046, +1337
Na3Hg2 (P42/mnm) -0.173, +1346
In2Hg3 (R-3m) -0.040, +1350
NaAg (I41/amd) 0.066, +1360
Na3In2Hg4 (C2/m) -0.245, +1369
Na2InAg3 (R-3m) -0.070, +1378
Na5Hg3 (Cmmm) -0.186, +1396
In7Ag10 (C2/m) -0.052, +1407
In5Hg7 (C2/m) -0.035, +1412
In2Ag3 (P-3m1) -0.005, +1414
In3Hg4 (P-1) -0.032, +1456
NaInAg2 (Fm-3m) -0.047, +1478
Na6Ag5 (P-1) 0.073, +1478
Na2InHg2 (P-1) -0.227, +1478
In3Ag4 (I4/mmm) -0.020, +1495
NaIn3Hg4 (C2/m) -0.122, +1495
Na2Hg (C2/m) -0.176, +1511
In4Hg5 (P-1) -0.019, +1523
In9Ag11 (P2/m) -0.043, +1544
In9Ag11 (C2/m) -0.043, +1545
In4Ag5 (P-1) -0.014, +1555
NaIn5Hg6 (C2/m) -0.092, +1564
In5Hg6 (Immm) -0.008, +1569
In6Ag6Hg (Immm) -0.028, +1595
Na7Hg3 (C2/m) -0.163, +1607
In6Ag7 (R-3m) -0.017, +1610
Na3Ag2 (Immm) 0.081, +1620
Na4AgHg (P4/mcc) -0.072, +1622
Na2In5Ag6 (Pm-3) -0.116, +1628
Na5Hg2 (C2/c) -0.154, +1652
Na8Ag5 (I-43m) 0.079, +1656
Na8Hg3 (R-3c) -0.165, +1673
InHg (R-3m) -0.049, +1684
InHg (Pm-3m) -0.031, +1702
NaIn6Ag6 (Immm) -0.097, +1719
InAg (Pnma) -0.028, +1729
In2AgHg (R-3m) -0.012, +1733
Na2Ag (I4/mcm) 0.034, +1736
Na6O (P63/m) -0.530, +1750
Na3Hg (P63/mmc) -0.140, +1755
InAg (P-6m2) -0.002, +1755
Na3Hg (I4/mmm) -0.134, +1760
Na3Hg (Fm-3m) -0.134, +1760
NaInHg (P-6m2) -0.235, +1761
Na8AgHg2 (C2/m) -0.080, +1762
InAg (Pm-3m) 0.038, +1795
Na15AgHg4 (P4/mmm) -0.087, +1811
NaIn2Ag2 (P-1) -0.087, +1822
Na3In2Hg2 (C2/m) -0.221, +1849
In6Hg5 (Immm) -0.008, +1881
Na7Hg2 (P-31m) -0.075, +1889
Na5Ag2 (C2/c) 0.073, +1892
In5Hg4 (P63/mcm) -0.020, +1903
Na2InHg (Pmma) -0.217, +1910
In6Ag5 (C2/m) 0.012, +1923
Na4Hg (C2/m) -0.097, +1923
NaInAg (Pnma) -0.075, +1937
In4Hg3 (I4/mmm) -0.015, +1963
Na3Ag (P63/mmc) 0.070, +1977
Na3Ag (Fm-3m) 0.074, +1981
Na3Ag (I4/mmm) 0.075, +1982
In7Hg5 (C2/m) -0.021, +1997
In4Ag3 (P-3) 0.004, +2002
NaIn7Ag5 (Imm2) -0.072, +2004
Na2In3Hg2 (R-3m) -0.192, +2011
Na2In4Ag3 (Fmmm) -0.095, +2020
Na5Hg (Cmmm) -0.081, +2022
In3Hg2 (R-3m) -0.034, +2042
Na4Ag (Ibam) 0.036, +2066
Na4In3Hg2 (P-3m1) -0.207, +2067
Na2InAg (F-43m) -0.042, +2097
Na6Hg (R-3m) -0.060, +2103
In3Ag2 (P-3m1) 0.022, +2117
Na2In3Ag2 (C2/m) -0.098, +2119
Na13Hg2 (P-1) -0.066, +2120
In5Hg3 (P4/mmm) -0.019, +2142
Na7Hg (R-3m) -0.050, +2157
Na5Ag (Pmma) 0.051, +2163
Na3In4Hg2 (C2/m) -0.205, +2171
NaIn2Hg (Cmcm) -0.187, +2171
In7Hg4 (P-6m2) -0.013, +2188
Na8Hg (I4/mmm) -0.048, +2194
Na14AgHg (P4/mmm) -0.007, +2204
Na6Ag (Cmcm) 0.038, +2208
Na2In2Hg (Fmmm) -0.171, +2220
Na6InHg (P-6m2) -0.098, +2226
Na13Ag2 (P-1) 0.041, +2234
NaIn2Ag (Cmcm) -0.135, +2236
Na4InAg (C2/m) -0.029, +2237
Na7Ag (R-3m) 0.056, +2269
In2Ag (I4/mcm) -0.047, +2274
Na3In4Ag2 (C2/m) -0.107, +2280
NaIn8Ag4 (I4/mmm) -0.053, +2283
Na3In2Ag (Fd-3m) -0.135, +2286
In2Hg (Cmcm) -0.012, +2292
In4AgHg (C2/c) -0.019, +2294
Na12Hg (Im-3) -0.027, +2301
In2Ag (Fm-3m) -0.015, +2306
Na15Hg (P-6m2) -0.018, +2346
Na4In3Hg (P-4m2) -0.198, +2358
Na2In3Hg (Pmm2) -0.192, +2375
Na14InHg (P4/mmm) -0.042, +2380
In7Hg3 (P-1) -0.017, +2402
Na15Ag (P-6m2) 0.036, +2403
Na3In8Ag3 (Immm) -0.097, +2428
Na14InAg (P4/mmm) 0.011, +2436
In5Hg2 (C2/c) -0.009, +2458
Na2In3Ag (Pmm2) -0.105, +2470
In5Ag2 (I4/mmm) 0.011, +2493
NaIn3Ag (P21/m) -0.081, +2505
Na6In5Hg (Imm2) -0.192, +2506
Na (Im-3m) 0.000, +2520
Na (I-43d) 0.000, +2520
Na (P63/mmc) 0.000, +2520
Na13In (C2/m) -0.016, +2571
Na15In (P-6m2) -0.003, +2575
In3Hg (Cmmm) -0.014, +2577
In3Hg (P63/mmc) -0.003, +2588
In12AgHg3 (P4/mmm) 0.002, +2595
In3Ag (Pm-3m) 0.011, +2613
NaIn4Hg (Cmmm) -0.100, +2622
Na13In2 (P-1) -0.019, +2625
Na6In (R-3m) -0.021, +2632
Na7In (Fm-3m) -0.004, +2632
Na5In (Cmmm) -0.026, +2649
Na13In3 (Fd-3m) -0.038, +2656
Na3In9Ag2 (Immm) -0.105, +2661
Na2In5Hg (Pbam) -0.122, +2665
In7Hg2 (P-31m) -0.010, +2675
Na4In (Ibam) -0.022, +2684
Na5In2 (C2/m) -0.086, +2699
Na3In (I4/mmm) -0.052, +2700
Na8In3 (R-3m) -0.070, +2703
Na3In (Fm-3m) -0.046, +2706
Na7In2 (P-31m) -0.018, +2709
Na3In (P63/mmc) -0.040, +2712
Na2In (C2221) -0.116, +2713
Na2In (Cmcm) -0.112, +2718
Na7In3 (C2/m) -0.056, +2742
In4Hg (P-1) -0.010, +2752
Na3In2 (R-3m) -0.132, +2759
NaIn5Ag (P4/mmm) -0.058, +2774
Na5In4 (P-3m1) -0.152, +2781
In13Hg3 (Amm2) -0.010, +2794
Na4In3 (C2/m) -0.112, +2805
Na7In5 (C2/m) -0.096, +2810
NaIn (Fd-3m) -0.173, +2811
NaIn (P63/mmc) -0.151, +2833
In5Hg (Cmmm) -0.008, +2868
NaIn (Cmce) -0.096, +2888
In5Ag (P4/mmm) 0.004, +2888
Na2In8Ag (P4/mmm) -0.076, +2895
Na4In5 (C2/m) -0.131, +2904
Na3In4 (R-3m) -0.142, +2908
Na6In7 (R-3m) -0.106, +2913
Na8In11 (R-3c) -0.104, +2954
In6Hg (Pm) 0.002, +2959
In6Hg (R-3m) 0.005, +2963
Na2In3 (Pbcn) -0.102, +2974
NaIn2 (Imma) -0.156, +2982
Na3In12Ag (P4/mmm) -0.068, +2994
In6Ag (Cmcm) 0.031, +2996
In7Hg (Fm-3m) -0.007, +3012
Na3In7 (R-3m) -0.138, +3031
In14AgHg (Cmmm) 0.011, +3032
In7Ag (Fm-3m) 0.035, +3060
In8Hg (I4/mmm) -0.005, +3061

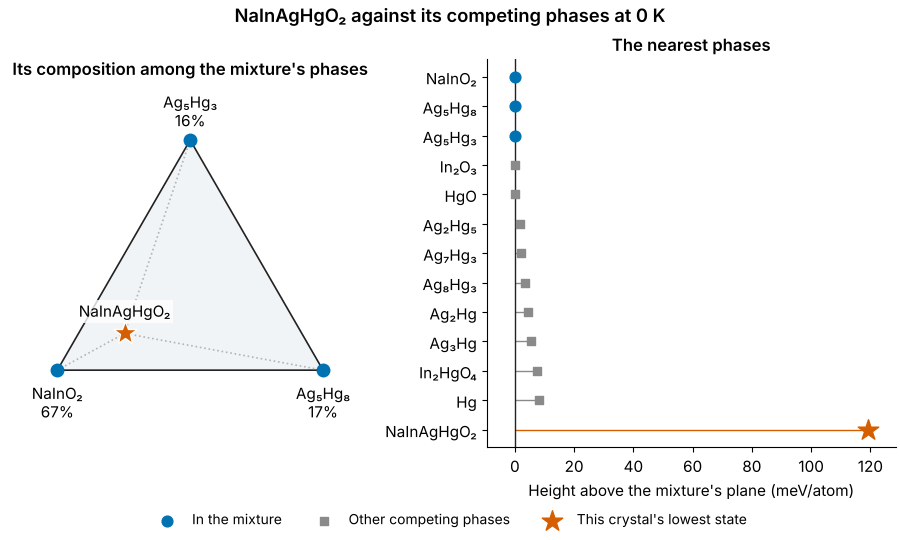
At 0 K the lowest state of NaInAgHgO2 lies 119.1 meV/atom above the lowest mixture of the competing phases that were tried, which by shares of the atoms is 67% NaInO2, 17% Ag5Hg8 and 16% Ag5Hg3. On the right, the lowest form of each nearby phase is set against a plane through the mixture's energies. With fewer phases than elements that plane isn't unique, so the other phases' heights depend on its choice.

## The polymorphs against temperature

A polymorph is one ordered structure, or one framework with all its orderings, and states of nearly the same structure count as one. Its free energy is its static energy, with the free energy of its own orderings if it has any, plus harmonic vibrations, which for a framework are interpolated between those of up to three orderings. The symmetry copies of a framework's lowest ordering don't count as entropy in it. Polymorphs don't mix: at each temperature the crystal takes the one of lowest free energy. The harmonic estimate flatters floppy frameworks, above all when hot, and knows nothing of melting. Orderings are worked out for only a few frameworks at most, so any other polymorph has no entropy of mixing, and its free energy is an upper bound.

The polymorphs in order of free energy at 300 K, with the space group (at a tolerance of its own, so it can differ from the other tables') and the volume in Å³/atom of the lowest state, and the energy in meV per atom above the products: static, and then the free energy at 100, 300, 600 and 900 K:
F1, Cm, 15.34: +119.1; +117.6, +112.8, +111.4, +154.6 (orderings of one framework)
S169, P1, 15.34: +124.3; +122.4, +117.0, +117.2, +163.7
S117, Cm, 15.33: +123.6; +122.0, +117.2, +118.1, +165.4
S166, Pm, 15.33: +124.3; +122.6, +117.7, +118.5, +165.7
S174, Pm, 15.33: +124.3; +122.7, +117.8, +118.6, +165.8
S175, Pm, 15.36: +124.3; +122.6, +117.8, +118.7, +165.9
S179, Pm, 15.35: +124.3; +122.6, +117.8, +118.7, +165.9
S153, P1, 15.31: +124.1; +122.6, +118.2, +119.6, +167.4
S210, Pm, 15.34: +124.7; +123.1, +118.3, +119.2, +166.4
S232, Pm, 15.35: +124.9; +123.2, +118.3, +119.0, +166.1
S228, Cm, 15.34: +124.9; +123.2, +118.3, +119.1, +166.3
S237, Cm, 15.35: +125.0; +123.3, +118.4, +119.2, +166.3
S504, Cm, 15.34: +127.1; +125.0, +119.2, +118.8, +164.7
S507, P1, 15.34: +127.1; +125.0, +119.2, +118.8, +164.7
S458, R3m, 15.34: +126.9; +124.9, +119.3, +119.0, +165.0
S494, Cm, 15.34: +127.0; +125.0, +119.3, +119.0, +164.9
S501, P1, 15.34: +127.1; +125.0, +119.3, +118.9, +164.9
S506, R3m, 15.34: +127.1; +125.0, +119.4, +119.0, +165.1
S538, P1, 15.34: +127.2; +125.1, +119.4, +119.0, +164.9
S565, P1, 15.34: +127.4; +125.3, +119.5, +119.0, +164.8
S578, P3m1, 15.34: +127.5; +125.3, +119.6, +119.0, +164.9
S586, P3m1, 15.34: +127.5; +125.3, +119.6, +119.1, +165.0
S1286, P21, 15.15: +133.3; +131.9, +129.1, +132.6, +182.4 (vibrations borrowed from the most alike state)
S1690, Cm, 16.23: +140.1; +138.8, +135.5, +138.5, +187.8 (vibrations borrowed from the most alike state)
S1857, P21/m, 14.98: +147.8; +144.6, +139.1, +138.4, +183.9 (vibrations borrowed from the most alike state)

Would NaInAgHgO2 split into other compounds? At each temperature in K, its lowest polymorph, that polymorph's free energy in meV per atom above the products', so that it splits where this is positive, and the reaction:
0 (static): S1, +119.1; 25 NaInAgHgO2 → 25 NaInO2 + 3 Ag5Hg3 + 2 Ag5Hg8
100: F1, +117.6; 25 NaInAgHgO2 → 3 Ag5Hg3 + 25 NaInO2 + 2 Ag5Hg8
200: F1, +115.4; 25 NaInAgHgO2 → 3 Ag5Hg3 + 25 NaInO2 + 2 Ag5Hg8
300: F1, +112.8; 41 NaInAgHgO2 → 41 NaInO2 + 3 Ag7Hg3 + 4 Ag5Hg8
450: F1, +108.5; 7 NaInAgHgO2 → 7 NaInO2 + Ag7Hg3 + 4 Hg
600: F1, +111.4; 3 NaInAgHgO2 → 3 NaInO2 + Ag3Hg + 2 Hg (gas)
750: F1, +131.3; NaInAgHgO2 → NaInO2 + Ag + Hg (gas)
900: F1, +154.6; NaInAgHgO2 → NaInO2 + Ag + Hg (gas)

In this potential, at 100 and 200 K NaInAgHgO2 is unstable, and would split into Ag5Hg3, Ag5Hg8 and NaInO2; at 300 K it is unstable, and would split into Ag5Hg8, Ag7Hg3 and NaInO2; at 450 K it is unstable, and would split into Ag7Hg3, Hg and NaInO2; at 600 K it is unstable, and would split into Ag3Hg, NaInO2 and Hg gas; at 750 and 900 K it is unstable, and would split into Ag, NaInO2 and Hg gas. The products are the lowest mixture of the competing phases at each temperature, as ordered harmonic solids or ideal gases at 1 bar. There are no liquids, so a temperature at which a gas appears is rough. They form no solid solutions, which flatters a hot crystal. Nothing here says how fast it would split. Among the products at 0 K, Ag5Hg8 came from a known structure with an element swapped.

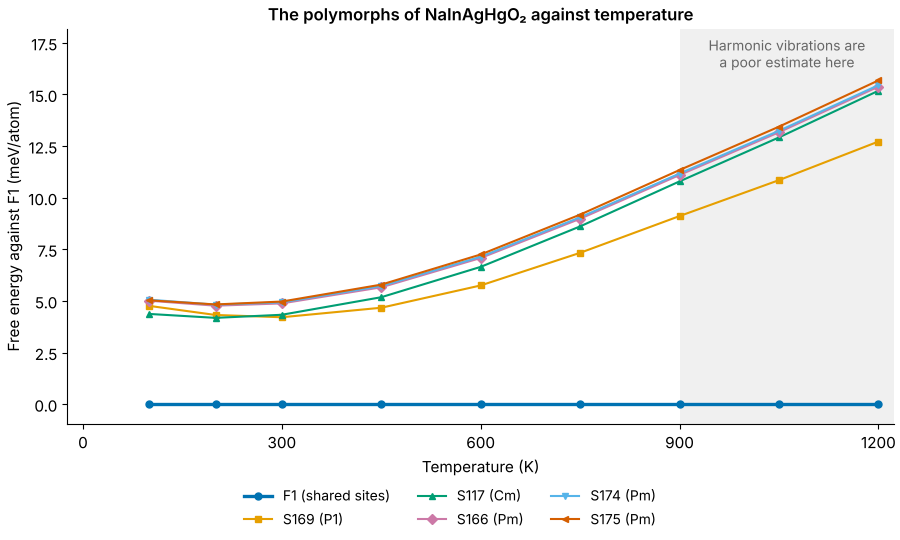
The free energies of the 6 polymorphs that come nearest to the lowest at some temperature up to 900 K, each with harmonic vibrations and any orderings of its own. The lowest is F1 from 100 to 900 K. The next is S169 at 300 K, 4.2 meV/atom higher, and S169 at 900 K, 9.1 meV/atom higher.

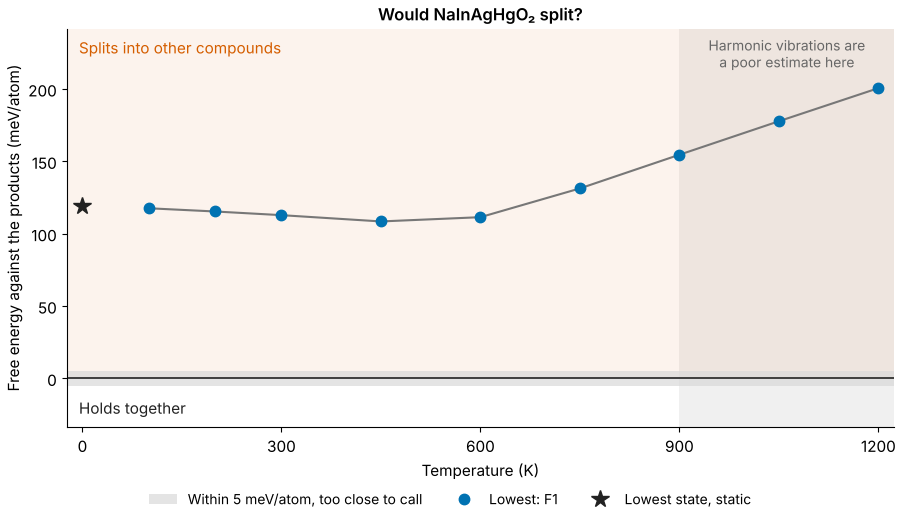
The free energy of the lowest polymorph against the lowest products at each temperature, in the learned potential with harmonic vibrations on both sides. It lies at +112.8 meV/atom at 300 K and +154.6 at 900 K. The products are Ag5Hg8, Ag7Hg3 and NaInO2 at 300 K, and Ag, NaInO2 and Hg gas at 900 K. They form no solid solutions, and nothing is allowed to melt.
